# Local structure and the atoms' vibrations: RbYbAu3, polymorph S2

The nominal charges in RbYbAu3 are Rb +1, Yb +2 and Au -1.

The phonons here are calculated in the learned interatomic potential that was used for the structure search.

Total scattering and X-ray absorption fine structure see distances between atoms, blurred by vibration. Neighbours tend to move together, so the blur is less than their separate motions would give. For two atoms joined by the unit vector d, the mean square relative displacement is σ² = d·U₁·d + d·U₂·d − 2⟨(d·u₁)(d·u₂)⟩, where U is an atom's own mean square displacement and the last term is summed over all the phonons with their phases.

## Polymorph S2

The phonons are the learned potential's, from a supercell of 1380 atoms and a mesh of 18×18×4 wave vectors. Distances are those of its static structure, with no thermal expansion.

### Near contacts

Each row is a set of contacts that symmetry makes equal, in the first shell of its two elements. Two elements are listed if their shortest distance is within 1.25 times the larger of their nearest-neighbour distances. A shell ends at the widest gap in their distances that begins within 1.35 times the shortest. σ² is in Å². The last column is the share of the two atoms' separate motion at 300 K that their moving together removes.

| Pair | Length (Å) | In the primitive cell | σ² at 20 K | σ² at 100 K | σ² at 200 K | σ² at 300 K | σ² at 450 K | σ² at 600 K | Correlation |
| --- | --- | --- | --- | --- | --- | --- | --- | --- | --- |
| Rb–Yb | 3.817 | 2 | 0.0035 | 0.0067 | 0.0124 | 0.0183 | 0.0272 | 0.0362 | 52% |
| Rb–Au | 3.603 | 4 | 0.0044 | 0.0105 | 0.0200 | 0.0297 | 0.0444 | 0.0591 | 41% |
| Rb–Au | 3.604 | 6 | 0.0044 | 0.0105 | 0.0200 | 0.0297 | 0.0444 | 0.0591 | 41% |
| Rb–Au | 3.604 | 2 | 0.0044 | 0.0105 | 0.0200 | 0.0297 | 0.0444 | 0.0591 | 42% |
| Yb–Yb | 3.359 | 1 | 0.0020 | 0.0035 | 0.0064 | 0.0094 | 0.0139 | 0.0185 | 67% |
| Yb–Au | 3.080 | 6 | 0.0022 | 0.0047 | 0.0088 | 0.0131 | 0.0195 | 0.0260 | 55% |
| Yb–Au | 3.080 | 6 | 0.0022 | 0.0047 | 0.0088 | 0.0131 | 0.0195 | 0.0259 | 55% |
| Yb–Au | 3.194 | 10 | 0.0025 | 0.0057 | 0.0107 | 0.0159 | 0.0237 | 0.0316 | 42% |
| Yb–Au | 3.195 | 2 | 0.0025 | 0.0057 | 0.0107 | 0.0159 | 0.0237 | 0.0316 | 44% |
| Au–Au | 2.717 | 3 | 0.0014 | 0.0021 | 0.0036 | 0.0052 | 0.0076 | 0.0101 | 77% |
| Au–Au | 2.717 | 6 | 0.0014 | 0.0022 | 0.0038 | 0.0056 | 0.0082 | 0.0109 | 75% |
| Au–Au | 3.129 | 2 | 0.0044 | 0.0137 | 0.0269 | 0.0402 | 0.0601 | 0.0801 | 26% |
| Au–Au | 3.131 | 2 | 0.0044 | 0.0138 | 0.0270 | 0.0403 | 0.0603 | 0.0804 | 26% |

Where a shell is narrow, a measurement sees its thermal σ² and the static variance of its lengths added together. By kind, and split at any gap of over 0.2 Å, these are:

| Pair | Contacts in the primitive cell | Mean length (Å) | Static variance (Å²) | Thermal σ² at 20 K (Å²) | At 300 K | Range of lengths (Å) | Range of σ² at 300 K |
| --- | --- | --- | --- | --- | --- | --- | --- |
| Rb–Yb | 2 | 3.817 | 0.0000 | 0.0035 | 0.0183 | 3.817 to 3.817 | 0.0183 to 0.0183 |
| Rb–Au | 12 | 3.604 | 0.0000 | 0.0044 | 0.0297 | 3.603 to 3.604 | 0.0297 to 0.0297 |
| Yb–Yb | 1 | 3.359 | 0.0000 | 0.0020 | 0.0094 | 3.359 to 3.359 | 0.0094 to 0.0094 |
| Yb–Au | 24 | 3.137 | 0.0033 | 0.0024 | 0.0145 | 3.080 to 3.195 | 0.0131 to 0.0159 |
| Au–Au from 2.72 Å | 9 | 2.717 | 0.0000 | 0.0014 | 0.0054 | 2.717 to 2.717 | 0.0052 to 0.0056 |
| Au–Au from 3.13 Å | 4 | 3.130 | 0.0000 | 0.0044 | 0.0402 | 3.129 to 3.131 | 0.0402 to 0.0403 |

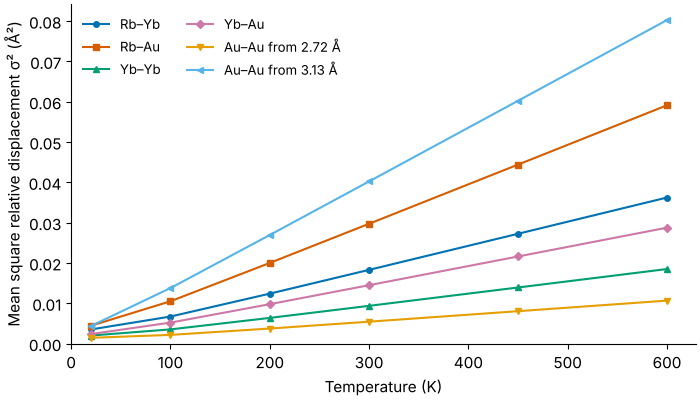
The mean σ² of each kind of near contact in S2. A stiff bond has a small value that rises slowly.

### Pair distribution

Every pair within 13.5 Å adds a Gaussian of variance σ² at its distance. With ρᵢⱼ(r) the pairs of two elements per Å and per atom, each counted from both of its atoms, ρ the atoms per Å³ and w an element's weight, G(r) = Σ wᵢ·wⱼ·ρᵢⱼ(r)/(⟨w⟩²·r) − 4πr·ρ. Here ρ = 1/29.911. For X-rays w is taken as the atomic number, and for neutrons it is the natural element's scattering length in pymatgen's table. At 300 K, in 1/Å²:

| r (Å) | X-rays | neutrons |
| --- | --- | --- |
| 1.20 | −0.50 | −0.50 |
| 1.30 | −0.55 | −0.55 |
| 1.40 | −0.59 | −0.59 |
| 1.50 | −0.63 | −0.63 |
| 1.60 | −0.67 | −0.67 |
| 1.70 | −0.71 | −0.71 |
| 1.80 | −0.76 | −0.76 |
| 1.90 | −0.80 | −0.80 |
| 2.00 | −0.84 | −0.84 |
| 2.10 | −0.88 | −0.88 |
| 2.20 | −0.92 | −0.92 |
| 2.30 | −0.97 | −0.97 |
| 2.40 | −1.01 | −1.01 |
| 2.50 | −0.98 | −1.01 |
| 2.60 | 0.33 | −0.22 |
| 2.70 | 3.59 | 1.78 |
| 2.80 | 1.65 | 0.66 |
| 2.90 | 0.54 | 0.47 |
| 3.00 | 2.77 | 2.99 |
| 3.10 | 4.66 | 5.09 |
| 3.20 | 3.94 | 4.38 |
| 3.30 | 1.85 | 2.26 |
| 3.40 | 0.30 | 0.66 |
| 3.50 | −0.31 | −0.05 |
| 3.60 | −0.44 | −0.17 |
| 3.70 | −0.57 | −0.27 |
| 3.80 | −0.71 | −0.49 |
| 3.90 | −0.63 | −0.67 |
| 4.00 | −0.26 | −0.66 |
| 4.10 | 0.07 | −0.58 |
| 4.20 | −0.06 | −0.68 |
| 4.30 | −0.60 | −0.98 |
| 4.40 | −1.02 | −1.10 |
| 4.50 | −0.56 | −0.49 |
| 4.60 | 1.11 | 0.95 |
| 4.70 | 2.27 | 1.87 |
| 4.80 | 1.10 | 0.93 |
| 4.90 | −0.82 | −0.70 |
| 5.00 | −1.76 | −1.61 |
| 5.10 | −1.93 | −1.84 |
| 5.20 | −1.59 | −1.59 |
| 5.30 | −0.50 | −0.74 |
| 5.40 | 1.38 | 0.85 |
| 5.50 | 3.61 | 2.96 |
| 5.60 | 5.19 | 4.76 |
| 5.70 | 4.81 | 4.86 |
| 5.80 | 2.64 | 3.18 |
| 5.90 | 0.58 | 1.37 |
| 6.00 | −0.28 | 0.48 |
| 6.10 | −0.29 | 0.20 |
| 6.20 | −0.20 | −0.15 |
| 6.30 | −0.56 | −0.81 |
| 6.40 | −1.32 | −1.62 |
| 6.50 | −2.00 | −2.20 |
| 6.60 | −2.31 | −2.45 |
| 6.70 | −2.35 | −2.48 |
| 6.80 | −2.30 | −2.43 |
| 6.90 | −2.11 | −2.23 |
| 7.00 | −1.28 | −1.49 |
| 7.10 | 0.60 | 0.25 |
| 7.20 | 2.80 | 2.59 |
| 7.30 | 3.83 | 4.11 |
| 7.40 | 3.04 | 3.64 |
| 7.50 | 1.30 | 1.76 |
| 7.60 | 0.18 | 0.21 |
| 7.70 | 0.25 | −0.24 |
| 7.80 | 0.64 | −0.26 |
| 7.90 | 0.45 | −0.46 |
| 8.00 | 0.06 | −0.59 |

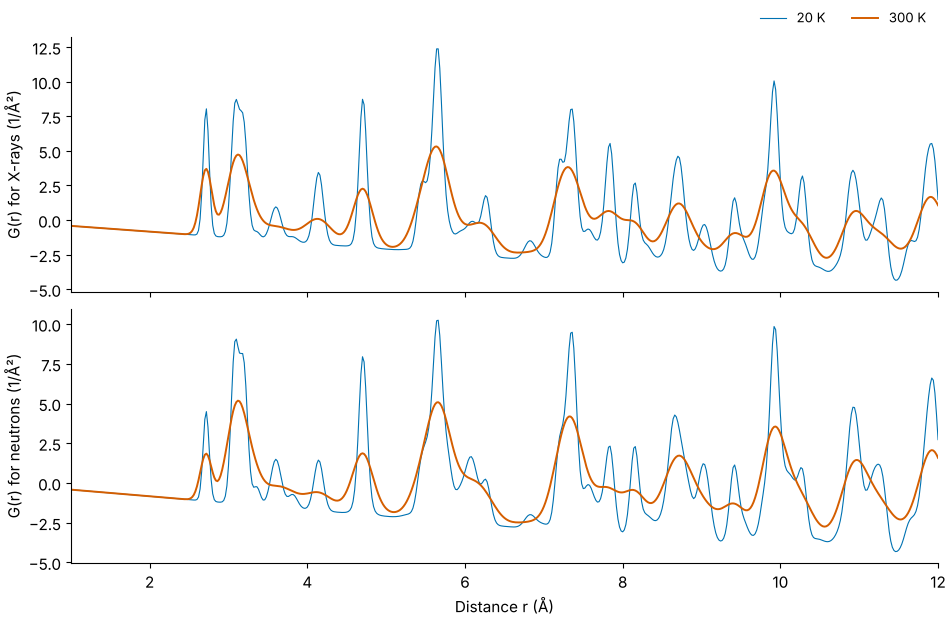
The reduced pair distribution function of S2 at 20 and 300 K, weighted for X-rays and for neutrons. The peaks' widths come from harmonic vibration alone, with no instrument's blur.

### Kinetic energies and isotopes

An atom's kinetic energy K is half of its share of every mode's energy, and its mean force constant is its mass times its mean square angular frequency. K exceeds the classical 3kT/2 by an amount that, when hot, goes as the force constant over the mass, so among one element's sites the stiffest draws the heavy isotopes most. Modes too soft to count elsewhere are given their classical energy here. For a nominal isotope one unit heavier than the element's mean mass m, whether or not it has one, ln β = (K/kT − 3/2)/(m + 1), to first order in the mass. For the first site below at 300 K that is (39.089/25.852 − 1.5)/(85.47 + 1) = 0.14×10⁻³. Between two phases at equilibrium the difference of their 1000 ln β is the vibrational part of the fractionation, per thousand. In the heaviest elements the nucleus's size matters more.

| Element | Atoms | Nearest neighbour (Å) | K at 20 K (meV) | K at 300 K | K at 600 K | Force constant (N/m) | 1000 ln β at 300 K | At 600 K |
| --- | --- | --- | --- | --- | --- | --- | --- | --- |
| Rb | 2 | 3.603 | 6.018 | 39.089 | 77.711 | 21 | 0.14 | 0.03 |
| Yb | 2 | 3.080 | 7.997 | 39.355 | 77.845 | 79 | 0.13 | 0.03 |
| Au | 2 | 2.717 | 7.789 | 39.391 | 77.864 | 96 | 0.12 | 0.03 |
| Au | 2 | 2.717 | 7.506 | 39.353 | 77.845 | 90 | 0.11 | 0.03 |
| Au | 2 | 2.717 | 7.508 | 39.353 | 77.845 | 90 | 0.11 | 0.03 |

## Limits

As a test, six supercells were drawn from the harmonic phonons' own distribution of displacements, with zero-point motion. This is the rms force that the harmonic constants miss in them, as a share of the whole, at the first of 100, 300 and 600 K where it passes 40%. The test's supercell is smaller than the phonons', and has harmonic constants of its own. A large share need not shift an element's mean frequency much.

| T (K) | All atoms of S2 | Rb | Yb | Au |
| --- | --- | --- | --- | --- |
| 600 | 58% | 48% | 41% | 61% |

The motion is harmonic, so the peaks are symmetric. These values have no error bar of their own. With the force constants interpolated between the supercell's own wave vectors, S2 has imaginary modes down to 0.03i THz, which are left out of any sum that meets them. They may be artefacts of that interpolation. In S2 58% of the rms force at 600 K isn't harmonic, so its values at that temperature and above are rough. No separate long-range electric term is added to the phonons, so the splitting of longitudinal from transverse optical modes is missing at Γ and rough near it.


Relaxed in the learned potential, S2 has the same structure as S17, with no atom over 0.02 Å from its counterpart. So these values
  are that one structure's, and can't tell those polymorphs apart.